# Infrared spectrum and reflectivity: ErAs3O9, polymorph S2

The nominal charges in ErAs3O9 are Er +3, As +5 and O -2.

## The lines

A vibration absorbs infrared light if it moves charge. Its dipole p is the sum over the atoms of the Born charge times the mass-weighted eigenvector over the root of the mass. The modes are from r²SCAN+rVV10 and the Born charges from r²SCAN, both in our DFT code. A line's strength, averaged over directions, is 974.88 |p|² in km/mol of cells, with p in e/√amu. For the strongest, at 513 cm⁻¹ (Eu), that is 974.88 × 6.89592 = 6722.7 km/mol, or 3361.3 for each of the cell's 2 formula units.

The log of the vibrations tells of the 4f electrons.

| cm⁻¹ | µm | Symmetry | Strength (km/mol per formula unit) | Share of all (%) | Share along x, y, z (%) | Kinetic energy and motion |
| --- | --- | --- | --- | --- | --- | --- |
| 116.2 | 86.0 | Eu (⊥ c) | 186 | 2.0 | 50 50 0 | Er 55%, As 25%, O 20% |
| 153.2 | 65.3 | Eu (⊥ c) | 72.2 | 0.8 | 50 50 0 | As 53%, O 38% |
| 154.6 | 64.7 | A2u (∥ c) | 245 | 2.6 | 0 0 100 | Er 63%, O 25% |
| 250.1 | 40.0 | A2u (∥ c) | 9.16 | 0.1 | 0 0 100 | O 97% |
| 265.3 | 37.7 | Eu (⊥ c) | 92.8 | 1.0 | 50 50 0 | O 50%, As 48% |
| 320.4 | 31.2 | Eu (⊥ c) | 809 | 8.7 | 50 50 0 | O 73%, As 25% |
| 334.8 | 29.9 | A2u (∥ c) | 40.8 | 0.4 | 0 0 100 | O 83% |
| 356.1 | 28.1 | Eu (⊥ c) | 1521 | 16.4 | 50 50 0 | O 83%, As 17% |
| 380.8 | 26.3 | Eu (⊥ c) | 80.2 | 0.9 | 50 50 0 | O 61%, As 39% |
| 405.3 | 24.7 | A2u (∥ c) | 10.0 | 0.1 | 0 0 100 | O 62%, As 37% |
| 462.4 | 21.6 | A2u (∥ c) | 107 | 1.2 | 0 0 100 | O 68%, As 32% |
| 513.1 | 19.5 | Eu (⊥ c) | 3361 | 36.3 | 50 50 0 | O 84%, As 15%; stretches As–O |
| 569.7 | 17.6 | Eu (⊥ c) | 3.03 | 0.0 | 50 50 0 | O 94%; stretches As–O |
| 607.5 | 16.5 | Eu (⊥ c) | 1.83 | 0.0 | 50 50 0 | O 94%; stretches As–O |
| 628.5 | 15.9 | A2u (∥ c) | 1454 | 15.7 | 0 0 100 | O 68%, As 32%; stretches As–O |
| 630.0 | 15.9 | Eu (⊥ c) | 882 | 9.5 | 50 50 0 | O 93%; stretches As–O |
| 682.1 | 14.7 | A2u (∥ c) | 296 | 3.2 | 0 0 100 | O 81%, As 19%; stretches As–O |
| 720.4 | 13.9 | Eu (⊥ c) | 94.9 | 1.0 | 50 50 0 | O 85%, As 15%; stretches As–O |
| 744.7 | 13.4 | Eu (⊥ c) | 0.0016 | 0.0 | 50 50 0 | O 98%; stretches As–O |
| 781.3 | 12.8 | A2u (∥ c) | 1.07 | 0.0 | 0 0 100 | O 90%; stretches As–O |

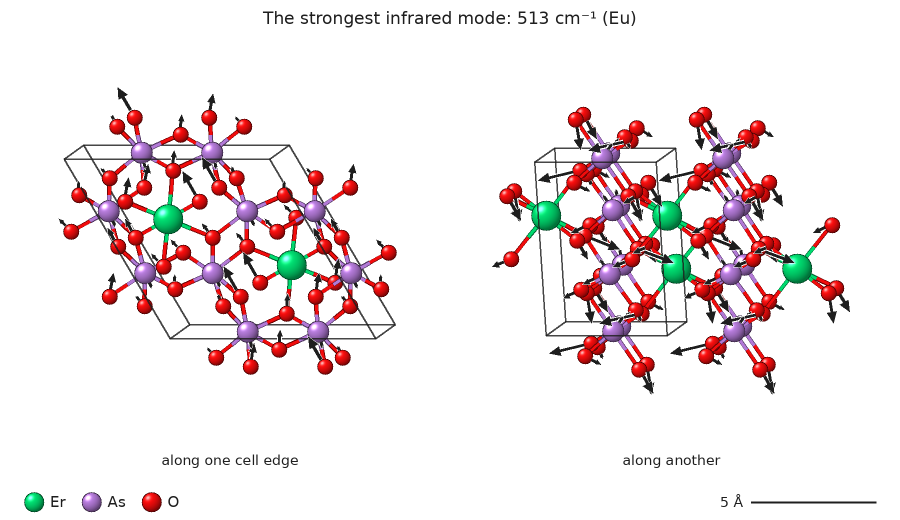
The strongest infrared mode of polymorph S2 of ErAs3O9, at 513 cm⁻¹ (Eu). Its kinetic energy and motion: O 84%, As 15%; stretches As–O. One of its partners is drawn. The arrows give the atoms' displacements, much enlarged and seen along two edges of the cell. Those under 15% of the largest are left out.

## The spectrum

A line's oscillator tensor is S(αβ) = 4π(e²/4πε₀) p(α) p(β)/V, with e²/4πε₀ = 14.400 eV Å and V = 293.62 Å³, times 521.47² to put it in cm⁻². With ε∞, from the permittivity's run, in the last row:

| cm⁻¹ | S xx | yy | zz | yz | xz | xy |
| --- | --- | --- | --- | --- | --- | --- |
| 116.2 | 31900 | 31900 | 0 | 0 | 0 | 0 |
| 153.2 | 12411 | 12411 | 0 | 0 | 0 | 0 |
| 154.6 | 0 | 0 | 84251 | 0 | 0 | 0 |
| 250.1 | 0 | 0 | 3149 | 0 | 0 | 0 |
| 265.3 | 15947 | 15947 | 0 | 0 | 0 | 0 |
| 320.4 | 139053 | 139053 | 0 | 0 | 0 | 0 |
| 334.8 | 0 | 0 | 14011 | 0 | 0 | 0 |
| 356.1 | 261508 | 261508 | 0 | 0 | 0 | 0 |
| 380.8 | 13789 | 13789 | 0 | 0 | 0 | 0 |
| 405.3 | 0 | 0 | 3447 | 0 | 0 | 0 |
| 462.4 | 0 | 0 | 36782 | 0 | 0 | 0 |
| 513.1 | 577831 | 577831 | 0 | 0 | 0 | 0 |
| 569.7 | 521 | 521 | 0 | 0 | 0 | 0 |
| 607.5 | 315 | 315 | 0 | 0 | 0 | 0 |
| 628.5 | 0 | 0 | 499925 | 0 | 0 | 0 |
| 630.0 | 151673 | 151673 | 0 | 0 | 0 | 0 |
| 682.1 | 0 | 0 | 101736 | 0 | 0 | 0 |
| 720.4 | 16310 | 16310 | 0 | 0 | 0 | 0 |
| 744.7 | 0 | 0 | 0 | 0 | 0 | 0 |
| 781.3 | 0 | 0 | 368 | 0 | 0 | 0 |
| ε∞ | 3.743 | 3.743 | 3.178 | 0.000 | 0.000 | 0.000 |

Each line is a damped oscillator, which adds S/(ω₀² − ω² − iγω) to ε∞. A harmonic calculation gives no γ, so for drawing and tabulating the curves it is set to 3 cm⁻¹ plus 2% of ω₀, which is a setting and not a result. The peaks' heights rest on that, and their areas don't. With the complex index N = √ε, the reflectivity at normal incidence is |(N − 1)/(N + 1)|² and the absorption coefficient is 4πω Im N, with ω in cm⁻¹. Where a line is strong enough for its longitudinal frequency to lie well above it compared with the damping, the real part of the permittivity along its polarisation is negative over much of the range between the two, so light of that polarisation is strongly reflected there (a reststrahlen band), with a peak reflectivity that depends on the assumed damping.

| cm⁻¹ | ε xx (real, imaginary) | ε yy (real, imaginary) | ε zz (real, imaginary) | Reflectivity along x, y, z (%) | Mean absorption (cm⁻¹) |
| --- | --- | --- | --- | --- | --- |
| 10 | 13.01, 0.02 | 13.01, 0.02 | 8.57, 0.01 | 32.0 32.0 24.1 | 0.249 |
| 20 | 13.08, 0.03 | 13.08, 0.03 | 8.62, 0.02 | 32.1 32.1 24.2 | 1.02 |
| 30 | 13.21, 0.05 | 13.21, 0.05 | 8.70, 0.03 | 32.3 32.3 24.4 | 2.41 |
| 40 | 13.41, 0.07 | 13.41, 0.07 | 8.82, 0.04 | 32.6 32.6 24.6 | 4.58 |
| 50 | 13.69, 0.10 | 13.69, 0.10 | 8.99, 0.06 | 33.0 33.0 25.0 | 7.88 |
| 60 | 14.09, 0.14 | 14.09, 0.14 | 9.21, 0.08 | 33.6 33.6 25.4 | 12.9 |
| 70 | 14.68, 0.21 | 14.68, 0.21 | 9.50, 0.11 | 34.3 34.3 26.0 | 21.1 |
| 80 | 15.58, 0.33 | 15.58, 0.33 | 9.89, 0.14 | 35.5 35.5 26.8 | 35.4 |
| 90 | 17.12, 0.59 | 17.12, 0.59 | 10.41, 0.19 | 37.3 37.3 27.8 | 65.3 |
| 100 | 20.36, 1.44 | 20.36, 1.44 | 11.15, 0.27 | 40.7 40.7 29.1 | 151 |
| 110 | 31.04, 8.13 | 31.04, 8.13 | 12.24, 0.42 | 49.3 49.3 30.9 | 694 |
| 120 | -11.51, 17.18 | -11.51, 17.18 | 13.95, 0.69 | 67.0 67.0 33.4 | 4080 |
| 130 | 3.76, 2.15 | 3.76, 2.15 | 17.05, 1.36 | 14.0 14.0 37.3 | 671 |
| 140 | 8.99, 1.39 | 8.99, 1.39 | 24.05, 3.76 | 25.3 25.3 44.1 | 496 |
| 150 | 14.56, 6.81 | 14.56, 6.81 | 47.46, 27.68 | 37.1 37.1 59.3 | 2308 |
| 160 | 4.03, 2.49 | 4.03, 2.49 | -32.02, 21.32 | 15.6 15.6 83.3 | 4777 |
| 170 | 7.44, 0.67 | 7.44, 0.67 | -10.88, 3.36 | 21.6 21.6 85.0 | 2551 |
| 180 | 8.93, 0.40 | 8.93, 0.40 | -4.44, 1.28 | 24.9 24.9 80.7 | 1707 |
| 190 | 9.92, 0.32 | 9.92, 0.32 | -1.50, 0.68 | 26.9 26.9 66.1 | 1079 |
| 200 | 10.73, 0.31 | 10.73, 0.31 | 0.20, 0.43 | 28.3 28.3 12.0 | 388 |
| 210 | 11.48, 0.32 | 11.48, 0.32 | 1.31, 0.30 | 29.6 29.6 0.9 | 198 |
| 220 | 12.25, 0.35 | 12.25, 0.35 | 2.13, 0.24 | 30.9 30.9 3.6 | 170 |
| 230 | 13.11, 0.42 | 13.11, 0.42 | 2.80, 0.23 | 32.2 32.2 6.4 | 179 |
| 240 | 14.18, 0.57 | 14.18, 0.57 | 3.49, 0.36 | 33.7 33.7 9.3 | 247 |
| 250 | 15.71, 0.95 | 15.71, 0.95 | 3.37, 1.70 | 35.7 35.7 11.6 | 721 |
| 260 | 18.43, 3.32 | 18.43, 3.32 | 3.10, 0.34 | 39.2 39.2 7.8 | 944 |
| 270 | 12.63, 3.90 | 12.63, 3.90 | 3.64, 0.17 | 32.8 32.8 9.8 | 1277 |
| 280 | 16.09, 1.56 | 16.09, 1.56 | 4.01, 0.14 | 36.2 36.2 11.2 | 498 |
| 290 | 19.36, 1.80 | 19.36, 1.80 | 4.33, 0.14 | 39.8 39.8 12.3 | 538 |
| 300 | 23.98, 3.13 | 23.98, 3.13 | 4.67, 0.17 | 43.9 43.9 13.5 | 850 |
| 310 | 32.99, 8.93 | 32.99, 8.93 | 5.08, 0.24 | 50.4 50.4 14.9 | 2069 |
| 320 | 21.61, 47.44 | 21.61, 47.44 | 5.71, 0.50 | 62.8 62.8 16.9 | 10612 |
| 330 | 3.79, 11.70 | 3.79, 11.70 | 6.75, 2.28 | 40.2 40.2 21.3 | 6299 |
| 340 | 19.08, 9.26 | 19.08, 9.26 | 2.60, 2.07 | 42.4 42.4 11.4 | 3794 |
| 350 | 37.69, 31.11 | 37.69, 31.11 | 3.67, 0.49 | 58.2 58.2 10.1 | 7117 |
| 360 | -30.84, 46.36 | -30.84, 46.36 | 4.29, 0.25 | 77.9 77.9 12.2 | 19928 |
| 370 | -17.10, 9.75 | -17.10, 9.75 | 4.68, 0.19 | 80.2 80.2 13.6 | 13363 |
| 380 | -8.30, 6.96 | -8.30, 6.96 | 5.02, 0.19 | 68.0 68.0 14.7 | 9916 |
| 390 | -5.27, 2.90 | -5.27, 2.90 | 5.37, 0.24 | 70.3 70.3 15.8 | 7844 |
| 400 | -1.50, 1.66 | -1.50, 1.66 | 5.76, 0.57 | 45.4 45.4 17.1 | 4783 |
| 410 | 1.09, 1.24 | 1.09, 1.24 | 5.28, 0.63 | 6.2 6.2 15.7 | 2052 |
| 420 | 3.14, 1.07 | 3.14, 1.07 | 5.74, 0.33 | 9.1 9.1 16.9 | 1165 |
| 430 | 4.94, 1.02 | 4.94, 1.02 | 6.25, 0.37 | 15.0 15.0 18.4 | 957 |
| 440 | 6.70, 1.08 | 6.70, 1.08 | 6.93, 0.58 | 20.0 20.0 20.3 | 972 |
| 450 | 8.57, 1.25 | 8.57, 1.25 | 8.05, 1.42 | 24.4 24.4 23.4 | 1270 |
| 460 | 10.76, 1.58 | 10.76, 1.58 | 7.82, 5.81 | 28.7 28.7 28.9 | 2814 |
| 470 | 13.58, 2.21 | 13.58, 2.21 | 2.70, 2.68 | 33.2 33.2 14.2 | 2638 |
| 480 | 17.61, 3.50 | 17.61, 3.50 | 4.08, 0.86 | 38.4 38.4 12.0 | 2098 |
| 490 | 24.18, 6.70 | 24.18, 6.70 | 4.96, 0.49 | 44.9 44.9 14.6 | 2998 |
| 500 | 36.28, 17.68 | 36.28, 17.68 | 5.57, 0.38 | 53.9 53.9 16.5 | 6152 |
| 510 | 34.25, 70.56 | 34.25, 70.56 | 6.08, 0.35 | 68.2 68.2 17.9 | 20235 |
| 520 | -39.86, 40.43 | -39.86, 40.43 | 6.58, 0.36 | 81.7 81.7 19.3 | 30437 |
| 530 | -25.92, 11.41 | -25.92, 11.41 | 7.09, 0.40 | 86.1 86.1 20.7 | 23292 |
| 540 | -16.53, 5.03 | -16.53, 5.03 | 7.66, 0.47 | 87.4 87.4 22.1 | 18791 |
| 550 | -11.28, 2.87 | -11.28, 2.87 | 8.34, 0.57 | 87.4 87.4 23.6 | 15824 |
| 560 | -7.92, 1.94 | -7.92, 1.94 | 9.16, 0.72 | 86.1 86.1 25.4 | 13581 |
| 570 | -5.55, 1.52 | -5.55, 1.52 | 10.21, 0.96 | 82.8 82.8 27.5 | 11713 |
| 580 | -3.66, 1.27 | -3.66, 1.27 | 11.64, 1.37 | 76.3 76.3 30.1 | 9913 |
| 590 | -1.92, 1.26 | -1.92, 1.26 | 13.69, 2.10 | 58.4 58.4 33.3 | 7879 |
| 600 | -0.13, 1.54 | -0.13, 1.54 | 16.89, 3.67 | 20.4 20.4 37.7 | 5712 |
| 610 | 2.07, 2.52 | 2.07, 2.52 | 22.33, 7.86 | 13.3 13.3 44.0 | 6042 |
| 620 | 4.95, 6.27 | 4.95, 6.27 | 29.67, 23.65 | 27.7 27.7 54.0 | 11685 |
| 630 | -2.16, 15.75 | -2.16, 15.75 | -5.38, 49.36 | 52.6 52.6 68.7 | 29702 |
| 640 | -9.02, 6.06 | -9.02, 6.06 | -18.89, 16.29 | 72.1 72.1 76.3 | 29462 |
| 650 | -6.36, 2.27 | -6.36, 2.27 | -11.05, 6.47 | 79.5 79.5 76.1 | 23344 |
| 660 | -4.54, 1.20 | -4.54, 1.20 | -5.81, 4.06 | 82.1 82.1 67.0 | 18897 |
| 670 | -3.35, 0.78 | -3.35, 0.78 | -1.93, 4.63 | 82.6 82.6 41.5 | 15570 |
| 680 | -2.49, 0.58 | -2.49, 0.58 | -2.32, 9.59 | 81.4 81.4 47.3 | 16076 |
| 690 | -1.80, 0.49 | -1.80, 0.49 | -7.68, 5.50 | 77.4 77.4 69.5 | 16281 |
| 700 | -1.19, 0.52 | -1.19, 0.52 | -5.75, 2.19 | 66.4 66.4 77.7 | 13680 |
| 710 | -0.61, 0.80 | -0.61, 0.80 | -4.11, 1.20 | 38.8 38.8 80.1 | 11441 |
| 720 | -0.86, 1.52 | -0.86, 1.52 | -3.00, 0.78 | 34.7 34.7 80.3 | 12147 |
| 730 | -1.27, 0.77 | -1.27, 0.77 | -2.20, 0.56 | 58.1 58.1 79.3 | 11759 |
| 740 | -0.85, 0.38 | -0.85, 0.38 | -1.60, 0.43 | 65.6 65.6 77.4 | 9806 |
| 750 | -0.49, 0.25 | -0.49, 0.25 | -1.12, 0.35 | 63.7 63.7 74.1 | 7911 |
| 760 | -0.21, 0.19 | -0.21, 0.19 | -0.73, 0.29 | 54.3 54.3 68.9 | 5944 |
| 770 | 0.02, 0.16 | 0.02, 0.16 | -0.40, 0.25 | 31.9 31.9 59.6 | 3813 |
| 780 | 0.22, 0.13 | 0.22, 0.13 | -0.14, 0.23 | 12.4 12.4 43.0 | 2348 |
| 790 | 0.40, 0.12 | 0.40, 0.12 | 0.08, 0.19 | 5.2 5.2 22.7 | 1417 |
| 800 | 0.56, 0.10 | 0.56, 0.10 | 0.29, 0.16 | 2.2 2.2 8.8 | 931 |
| 810 | 0.70, 0.09 | 0.70, 0.09 | 0.48, 0.14 | 0.9 0.9 3.5 | 707 |
| 820 | 0.83, 0.08 | 0.83, 0.08 | 0.64, 0.12 | 0.3 0.3 1.4 | 575 |
| 830 | 0.95, 0.08 | 0.95, 0.08 | 0.78, 0.11 | 0.1 0.1 0.5 | 485 |
| 840 | 1.06, 0.07 | 1.06, 0.07 | 0.91, 0.10 | 0.1 0.1 0.1 | 420 |
| 850 | 1.16, 0.07 | 1.16, 0.07 | 1.03, 0.09 | 0.2 0.2 0.1 | 369 |
| 860 | 1.26, 0.06 | 1.26, 0.06 | 1.14, 0.08 | 0.4 0.4 0.1 | 329 |
| 870 | 1.35, 0.06 | 1.35, 0.06 | 1.23, 0.07 | 0.6 0.6 0.3 | 297 |
| 880 | 1.43, 0.05 | 1.43, 0.05 | 1.32, 0.07 | 0.8 0.8 0.5 | 269 |
| 890 | 1.51, 0.05 | 1.51, 0.05 | 1.40, 0.06 | 1.1 1.1 0.7 | 247 |
| 900 | 1.58, 0.05 | 1.58, 0.05 | 1.48, 0.06 | 1.3 1.3 1.0 | 227 |
| 910 | 1.65, 0.04 | 1.65, 0.04 | 1.55, 0.05 | 1.6 1.6 1.2 | 210 |

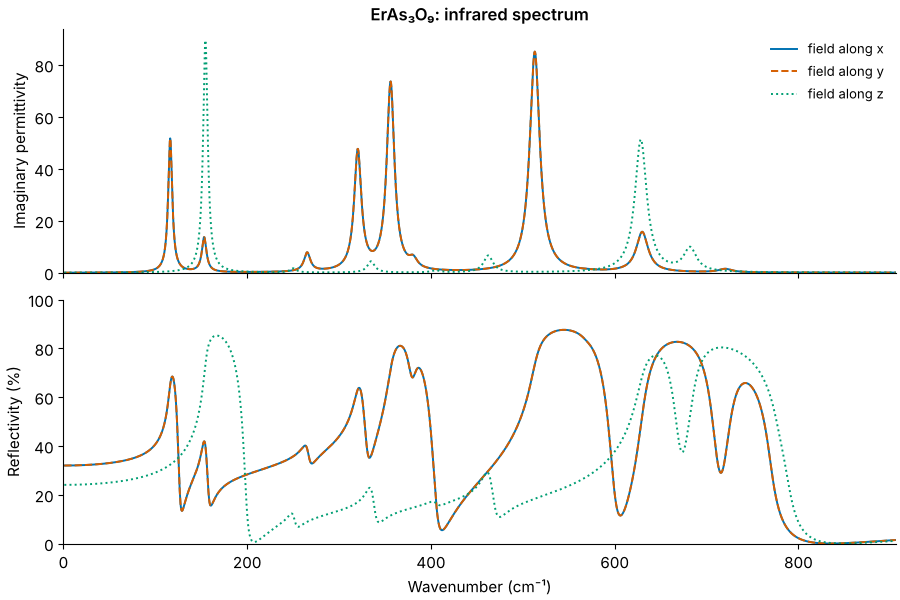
The imaginary permittivity (top) and the reflectivity at normal incidence (bottom) of polymorph S2 of ErAs3O9, for light polarised along each Cartesian axis. Each line has an assumed width of 3 cm⁻¹ plus 2% of its frequency.

Without damping, the widest bands of negative permittivity are 513–599 cm⁻¹ along x and y; 682–780 cm⁻¹ along z.

## Error bars

The whole strength is 9267 ± 303 km/mol per formula unit. Worked out again, it changes by 302.7 with the Born charges raised by the program's estimate of their error. With the field's response in HSE06 instead it is 9363 km/mol per formula unit, which the error bar leaves out.

The error bars are numerical, and rounded up. They leave out the functional's own error, which is usually the larger, and all effects of temperature.

## Limits

Widths are assumed. Overtones, combinations, free carriers and the shifts that a powder's grains cause are left out.
